# The search for the structures of K2Na2Ca10Ag3HgCl28

The nominal charges in K2Na2Ca10Ag3HgCl28 are K +1, Na +1, Ca +2, Ag +1, Hg +1 and Cl -1. A search relaxed 34127 starts, in cells of up to 46 atoms, and found 3923 distinct states, numbered from the lowest. These energies come from a learned interatomic potential, not from DFT, and are for static structures at zero pressure. They are in meV per atom above the lowest state. A structure is given by its space group, its conventional cell in Å and degrees, and one atom of each site, with its Wyckoff position and fractional coordinates. Wave vectors and meshes refer to the primitive cell that was calculated, which isn't always the one printed. An atom's neighbours are those within 1.2 times the distance of its nearest, with each distance scaled by the two atoms' covalent radii, and any within the sum of those radii.

## The course of the search

Of the states, 140 lie within 5 meV/atom of the lowest, 668 within 10, 2601 within 25, 3469 within 50 and 3881 within 100. After the first search, 3 more lineages each began from starts of their own, and then all were merged. Before the merger the first search ended at +5.3 meV/atom, and the others at +2.4, +4.8 and +3.5. No start reached the lowest state directly: it came from changing or reordering another, so a lower state may well exist. Within 50 meV/atom of it, starts reached 3459 states, 2704 of them only once and 201 twice. By the Chao1 estimate about 18091 more in that range were missed.

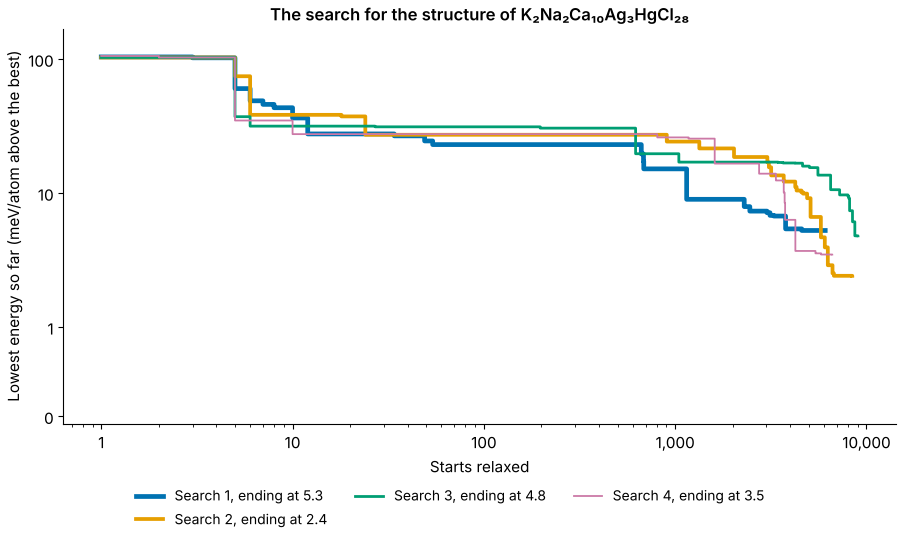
The lowest energy against the number of starts in 4 independent searches, which ended at 5.3, 2.4, 4.8 and 3.5 meV/atom above the lowest state. They were then merged, and 3,960 more starts, not shown, lowered it by 1.2 meV/atom. The energy axis is linear up to 1 meV/atom and logarithmic above.

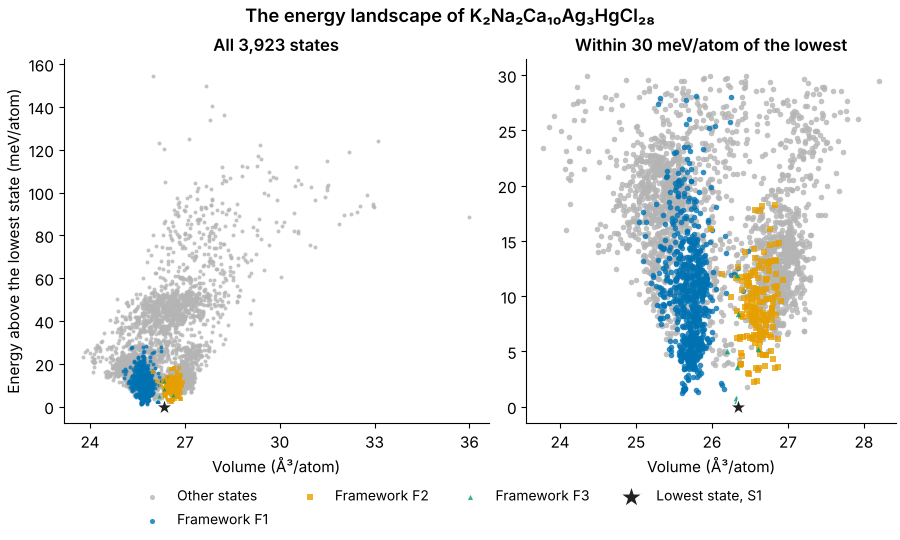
The energy and volume of the 3,923 states that the search relaxed fully, of which 2,791 lie within 30 meV/atom of the lowest. The lowest, S1, has space group P1 and 26.35 Å³/atom. Only the lower starts were followed to the end, so high states are under-counted. A framework's colour marks any state that loosely matches its geometry, in a cell of any size.

## The low-lying structures

S1, with 46 atoms in the cell that was calculated:
P1; a 6.565, b 7.537, c 24.588, α 85.1, β 89.0, γ 89.7
K 0.098 0.455 0.546
K 0.054 0.372 0.262
Na 0.527 0.229 0.353
Na 0.023 0.093 0.427
Ca 0.541 0.607 0.428
Ca 0.021 0.821 0.140
Ca 0.521 0.326 0.142
Ca 0.537 0.406 0.865
Ca 0.034 0.911 0.865
Ca 0.544 0.130 0.724
Ca 0.035 0.625 0.730
Ca 0.475 0.873 0.259
Ca 0.525 0.048 0.002
Ca 0.032 0.546 0.001
Ag 0.613 0.612 0.629
Ag 0.089 0.980 0.598
Ag 0.037 0.720 0.363
Hg 0.474 0.004 0.539
Cl 0.202 0.773 0.461
Cl 0.360 0.286 0.454
Cl 0.853 0.120 0.528
Cl 0.693 0.645 0.526
Cl 0.269 0.632 0.910
Cl 0.295 0.133 0.912
Cl 0.720 0.042 0.100
Cl 0.838 0.531 0.101
Cl 0.339 0.214 0.632
Cl 0.235 0.682 0.634
Cl 0.852 0.411 0.385
Cl 0.698 0.906 0.374
Cl 0.763 0.149 0.818
Cl 0.805 0.653 0.821
Cl 0.342 0.619 0.183
Cl 0.227 0.086 0.181
Cl 0.239 0.816 0.045
Cl 0.316 0.319 0.047
Cl 0.771 0.319 0.956
Cl 0.791 0.821 0.957
Cl 0.259 0.892 0.771
Cl 0.324 0.392 0.772
Cl 0.652 0.207 0.243
Cl 0.848 0.738 0.239
Cl 0.207 0.038 0.325
Cl 0.376 0.571 0.325
Cl 0.825 0.375 0.681
Cl 0.781 0.881 0.679
K has 6 or 7 Cl at 2.98–3.31 Å; Na has 6 Cl at 2.68–2.95 Å; Ca has 6 or 7 Cl at 2.66–3.23 Å; Ag has 4 or 5 Cl at 2.49–2.87 Å; Hg has 4 Cl at 2.65–3.10 Å.
Volume 26.35 Å³/atom. Energy 0.0 meV/atom.
By those neighbours, no two K share an anion; the Na polyhedra share edges with one another and form chains; the Ca polyhedra share corners and edges with one another and form sheets; the Ag polyhedra share corners with one another and form isolated groups and chains; no two Hg share an anion. All the bonds between cations and anions together form a three-dimensional network.

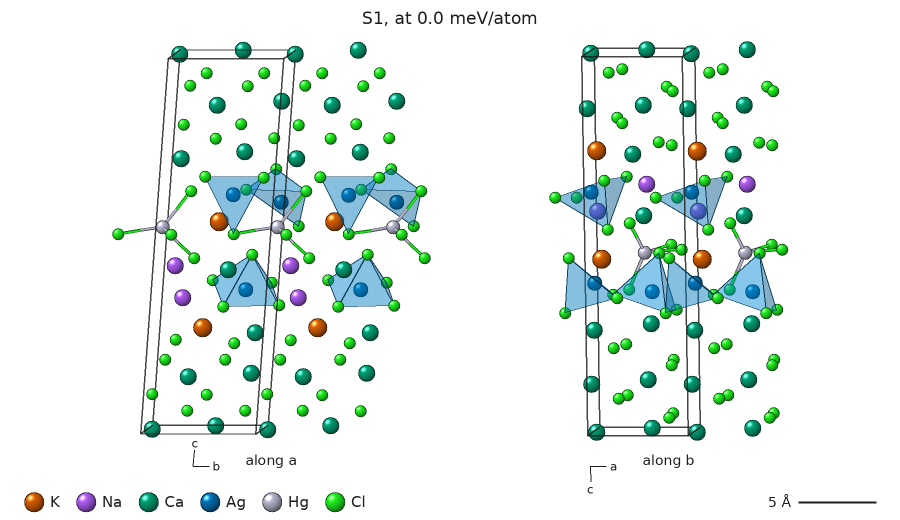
S1, at 0.0 meV/atom, seen along a (left) and along b (right), with its conventional cell outlined. Polyhedra are drawn round Ag, and the bonds of K, Na and Ca are left out.

S2, with 46 atoms in the cell that was calculated:
P1; a 6.565, b 7.544, c 24.536, α 85.1, β 89.6, γ 89.8
K 0.087 0.462 0.544
K 0.068 0.369 0.259
Na 0.015 0.094 0.427
Na 0.026 0.728 0.353
Ca 0.530 0.605 0.428
Ca 0.032 0.822 0.141
Ca 0.529 0.327 0.142
Ca 0.538 0.405 0.865
Ca 0.034 0.910 0.866
Ca 0.541 0.128 0.724
Ca 0.032 0.625 0.730
Ca 0.490 0.880 0.262
Ca 0.531 0.047 0.002
Ca 0.037 0.545 0.001
Ag 0.602 0.598 0.630
Ag 0.523 0.231 0.356
Ag 0.082 0.984 0.598
Hg 0.466 0.004 0.539
Cl 0.185 0.767 0.455
Cl 0.351 0.285 0.456
Cl 0.846 0.123 0.528
Cl 0.677 0.649 0.527
Cl 0.271 0.631 0.910
Cl 0.297 0.132 0.912
Cl 0.728 0.042 0.100
Cl 0.850 0.530 0.102
Cl 0.336 0.219 0.631
Cl 0.229 0.686 0.634
Cl 0.845 0.414 0.384
Cl 0.692 0.905 0.374
Cl 0.761 0.146 0.819
Cl 0.805 0.651 0.821
Cl 0.356 0.622 0.183
Cl 0.239 0.086 0.181
Cl 0.243 0.817 0.045
Cl 0.323 0.320 0.047
Cl 0.775 0.318 0.956
Cl 0.794 0.819 0.957
Cl 0.255 0.893 0.772
Cl 0.324 0.393 0.772
Cl 0.663 0.212 0.243
Cl 0.863 0.741 0.241
Cl 0.210 0.044 0.325
Cl 0.372 0.576 0.324
Cl 0.826 0.370 0.682
Cl 0.773 0.878 0.678
K has 6 or 7 Cl at 2.96–3.43 Å; Na has 6 Cl at 2.63–2.94 Å; Ca has 6 or 7 Cl at 2.66–3.08 Å; Ag has 4 or 6 Cl at 2.49–2.93 Å; Hg has 4 Cl at 2.66–3.05 Å.
Volume 26.32 Å³/atom. Energy +0.4 meV/atom.
By those neighbours, no two K share an anion; the Na polyhedra share corners and faces with one another and form chains; the Ca polyhedra share corners and edges with one another and form sheets; the Ag polyhedra share corners with one another and form isolated groups and chains; no two Hg share an anion. All the bonds between cations and anions together form a three-dimensional network.

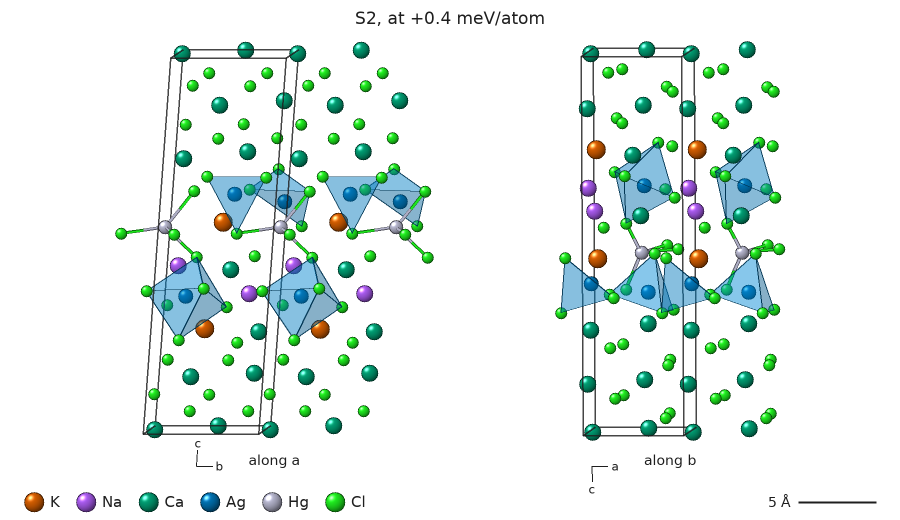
S2, at +0.4 meV/atom, seen along a (left) and along b (right), with its conventional cell outlined. Polyhedra are drawn round Ag, and the bonds of K, Na and Ca are left out.

S3, with 46 atoms in the cell that was calculated:
P1; a 6.548, b 7.511, c 24.696, α 85.2, β 89.8, γ 89.7
K 0.477 0.986 0.544
K 0.067 0.373 0.263
Na 0.550 0.228 0.352
Na 0.047 0.102 0.428
Ca 0.568 0.601 0.429
Ca 0.023 0.820 0.139
Ca 0.525 0.323 0.142
Ca 0.532 0.411 0.865
Ca 0.028 0.906 0.865
Ca 0.535 0.128 0.730
Ca 0.026 0.628 0.723
Ca 0.481 0.872 0.256
Ca 0.521 0.047 0.001
Ca 0.030 0.545 0.000
Ag 0.504 0.500 0.604
Ag 0.976 0.063 0.627
Ag 0.058 0.724 0.362
Hg 0.117 0.476 0.540
Cl 0.231 0.775 0.461
Cl 0.396 0.280 0.452
Cl 0.905 0.163 0.529
Cl 0.725 0.643 0.528
Cl 0.269 0.634 0.912
Cl 0.290 0.135 0.911
Cl 0.718 0.039 0.099
Cl 0.839 0.530 0.100
Cl 0.332 0.201 0.637
Cl 0.225 0.728 0.630
Cl 0.878 0.414 0.382
Cl 0.724 0.908 0.380
Cl 0.759 0.150 0.821
Cl 0.807 0.646 0.819
Cl 0.346 0.617 0.182
Cl 0.230 0.087 0.181
Cl 0.237 0.817 0.045
Cl 0.315 0.318 0.047
Cl 0.766 0.320 0.956
Cl 0.786 0.819 0.956
Cl 0.240 0.896 0.771
Cl 0.313 0.397 0.772
Cl 0.664 0.204 0.242
Cl 0.856 0.739 0.238
Cl 0.227 0.038 0.324
Cl 0.398 0.574 0.325
Cl 0.801 0.374 0.678
Cl 0.731 0.863 0.682
K has 6 or 7 Cl at 3.00–3.24 Å; Na has 6 Cl at 2.68–2.89 Å; Ca has 6 Cl at 2.67–2.89 Å; Ag has 4 or 5 Cl at 2.52–2.99 Å; Hg has 5 Cl at 2.77–3.28 Å (uncounted ones from 3.33).
Volume 26.32 Å³/atom. Energy +0.8 meV/atom.
By those neighbours, no two K share an anion; the Na polyhedra share edges with one another and form chains; the Ca polyhedra share corners and edges with one another and form sheets; the Ag polyhedra share corners with one another and form isolated groups and sheets; no two Hg share an anion. All the bonds between cations and anions together form a three-dimensional network.

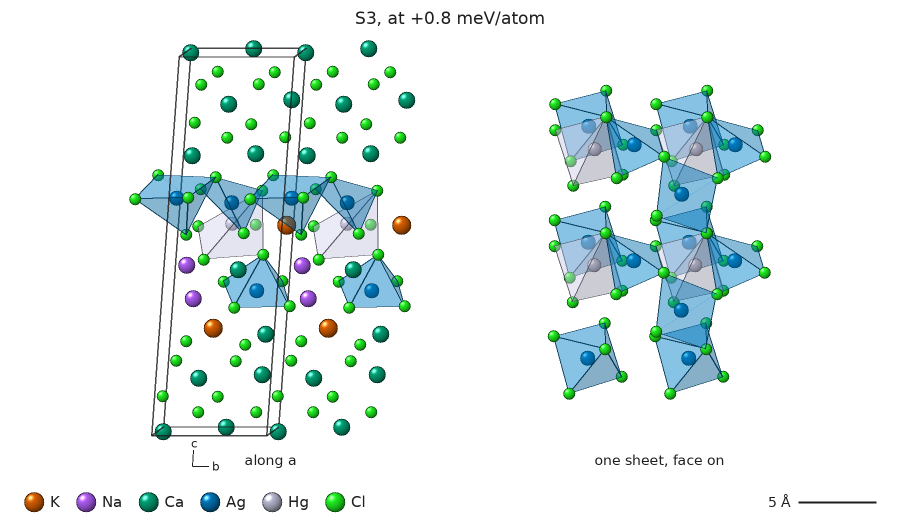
S3, at +0.8 meV/atom, seen along a (left) and as one sheet, face on (right), with its conventional cell outlined. Polyhedra are drawn round Ag and Hg, and the bonds of K, Na and Ca are left out.

S4, with 46 atoms in the cell that was calculated:
P1; a 8.765, b 11.868, c 12.123, α 106.6, β 95.3, γ 99.6
K 0.190 0.263 0.015
K 0.692 0.757 0.013
Na 0.679 0.022 0.393
Na 0.431 0.000 0.994
Ca 0.896 0.752 0.376
Ca 0.455 0.379 0.801
Ca 0.253 0.013 0.605
Ca 0.224 0.634 0.788
Ca 0.798 0.263 0.229
Ca 0.393 0.250 0.374
Ca 0.957 0.884 0.806
Ca 0.756 0.515 0.608
Ca 0.722 0.132 0.783
Ca 0.300 0.764 0.226
Ag 0.188 0.528 0.403
Ag 0.534 0.504 0.231
Ag 0.032 0.009 0.224
Hg 0.919 0.499 0.013
Cl 0.515 0.586 0.746
Cl 0.597 0.497 0.021
Cl 0.426 0.160 0.838
Cl 0.236 0.524 0.190
Cl 0.842 0.255 0.010
Cl 0.209 0.775 0.442
Cl 0.352 0.008 0.307
Cl 0.242 0.853 0.744
Cl 0.984 0.994 0.443
Cl 0.818 0.743 0.584
Cl 0.061 0.503 0.577
Cl 0.485 0.244 0.163
Cl 0.184 0.434 0.857
Cl 0.608 0.766 0.286
Cl 0.014 0.088 0.745
Cl 0.116 0.002 0.019
Cl 0.926 0.662 0.834
Cl 0.729 0.023 0.176
Cl 0.350 0.769 0.010
Cl 0.708 0.273 0.442
Cl 0.844 0.508 0.301
Cl 0.740 0.350 0.741
Cl 0.487 0.493 0.446
Cl 0.315 0.241 0.583
Cl 0.556 0.000 0.580
Cl 0.990 0.759 0.169
Cl 0.680 0.934 0.860
Cl 0.105 0.262 0.285
K has 8 Cl at 3.02–3.43 Å; Na has 6 or 7 Cl at 2.65–3.18 Å; Ca has 6 or 7 Cl at 2.65–2.97 Å; Ag has 5 or 6 Cl at 2.55–3.00 Å (uncounted ones from 3.09); Hg has 7 Cl at 2.83–3.35 Å.
Volume 25.61 Å³/atom. Energy +1.2 meV/atom.
By those neighbours, no two K share an anion; the Na polyhedra share corners with one another and form isolated groups; the Ca polyhedra share corners and edges with one another and form a three-dimensional network; the Ag polyhedra share corners and edges with one another and form isolated groups; no two Hg share an anion. All the bonds between cations and anions together form a three-dimensional network.

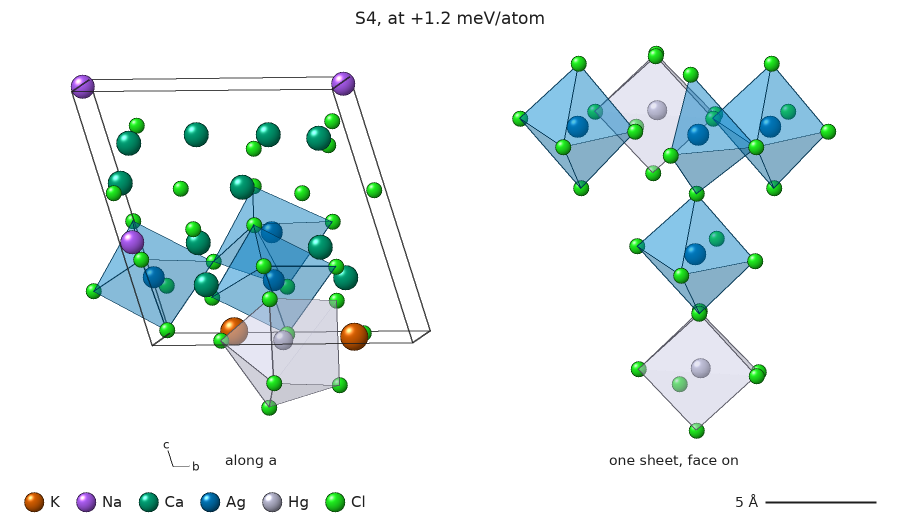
S4, at +1.2 meV/atom, seen along a (left) and as one sheet, face on (right), with its conventional cell outlined. Polyhedra are drawn round Ag and Hg, and the bonds of K, Na and Ca are left out.

S5, with 46 atoms in the cell that was calculated:
P1; a 8.772, b 11.958, c 12.101, α 106.4, β 95.0, γ 99.8
K 0.200 0.264 0.014
K 0.938 0.510 0.010
Na 0.434 0.993 0.989
Na 0.302 0.760 0.232
Ca 0.404 0.253 0.377
Ca 0.947 0.875 0.807
Ca 0.034 0.000 0.224
Ca 0.763 0.511 0.607
Ca 0.728 0.132 0.784
Ca 0.896 0.750 0.379
Ca 0.455 0.375 0.796
Ca 0.255 0.009 0.608
Ca 0.234 0.634 0.781
Ca 0.800 0.269 0.229
Ag 0.662 0.008 0.386
Ag 0.200 0.545 0.405
Ag 0.528 0.516 0.236
Hg 0.645 0.727 0.026
Cl 0.014 0.078 0.745
Cl 0.116 0.001 0.017
Cl 0.429 0.158 0.836
Cl 0.734 0.026 0.184
Cl 0.349 0.765 0.008
Cl 0.716 0.275 0.444
Cl 0.842 0.509 0.294
Cl 0.745 0.350 0.744
Cl 0.490 0.491 0.446
Cl 0.313 0.236 0.581
Cl 0.561 0.006 0.577
Cl 0.987 0.763 0.171
Cl 0.185 0.433 0.852
Cl 0.103 0.245 0.285
Cl 0.520 0.580 0.742
Cl 0.585 0.487 0.019
Cl 0.936 0.654 0.831
Cl 0.227 0.516 0.191
Cl 0.851 0.253 0.010
Cl 0.206 0.781 0.449
Cl 0.338 0.012 0.302
Cl 0.240 0.854 0.749
Cl 0.978 0.994 0.443
Cl 0.815 0.739 0.586
Cl 0.068 0.503 0.572
Cl 0.489 0.240 0.162
Cl 0.676 0.936 0.860
Cl 0.610 0.761 0.287
K has 8 Cl at 3.03–3.61 Å; Na has 6 or 7 Cl at 2.72–3.27 Å; Ca has 6 or 7 Cl at 2.67–2.95 Å; Ag has 4 or 6 Cl at 2.53–3.12 Å (uncounted ones from 3.21); Hg has 4 Cl at 2.71–3.24 Å.
Volume 25.81 Å³/atom. Energy +1.3 meV/atom.
By those neighbours, the K polyhedra share faces with one another and form isolated groups; the Na polyhedra share corners with one another and form isolated groups; the Ca polyhedra share corners and edges with one another and form a three-dimensional network; the Ag polyhedra share corners and edges with one another and form isolated groups; no two Hg share an anion. All the bonds between cations and anions together form a three-dimensional network.

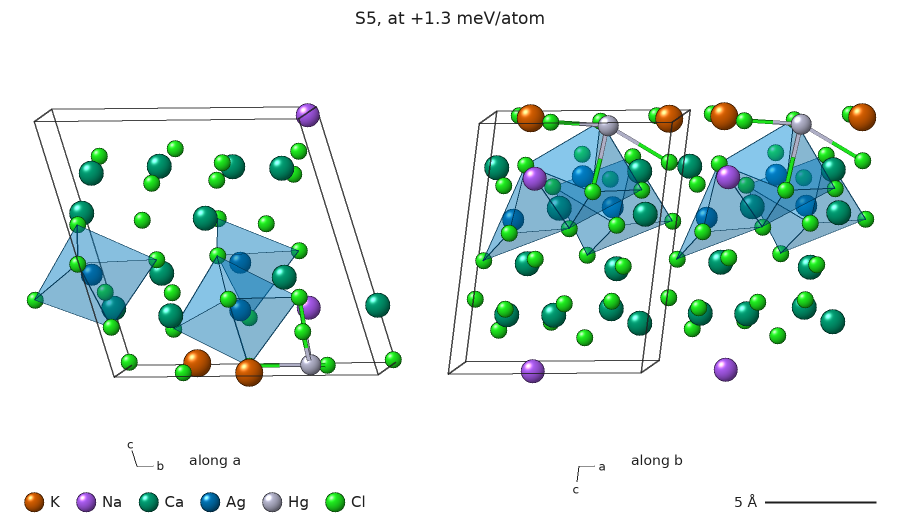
S5, at +1.3 meV/atom, seen along a (left) and along b (right), with its conventional cell outlined. Polyhedra are drawn round Ag, and the bonds of K, Na and Ca are left out.

S6, with 46 atoms in the cell that was calculated:
P1; a 8.768, b 11.873, c 12.116, α 106.7, β 95.3, γ 99.6
K 0.691 0.765 0.015
K 0.188 0.255 0.015
Na 0.680 0.024 0.397
Na 0.924 0.500 0.987
Ca 0.895 0.749 0.374
Ca 0.456 0.384 0.806
Ca 0.254 0.016 0.610
Ca 0.223 0.632 0.782
Ca 0.297 0.762 0.231
Ca 0.392 0.253 0.376
Ca 0.954 0.879 0.801
Ca 0.753 0.511 0.603
Ca 0.720 0.134 0.790
Ca 0.798 0.265 0.226
Ag 0.184 0.525 0.398
Ag 0.033 0.005 0.232
Ag 0.533 0.508 0.224
Hg 0.419 0.998 0.014
Cl 0.514 0.588 0.745
Cl 0.096 0.993 0.021
Cl 0.926 0.658 0.835
Cl 0.736 0.026 0.181
Cl 0.341 0.752 0.010
Cl 0.209 0.775 0.444
Cl 0.843 0.508 0.308
Cl 0.239 0.851 0.742
Cl 0.985 0.992 0.444
Cl 0.815 0.740 0.582
Cl 0.059 0.500 0.575
Cl 0.986 0.742 0.163
Cl 0.682 0.933 0.857
Cl 0.104 0.260 0.283
Cl 0.012 0.087 0.747
Cl 0.614 0.504 0.019
Cl 0.423 0.165 0.837
Cl 0.230 0.521 0.185
Cl 0.849 0.273 0.010
Cl 0.706 0.272 0.441
Cl 0.351 0.008 0.303
Cl 0.740 0.352 0.743
Cl 0.484 0.495 0.444
Cl 0.314 0.244 0.585
Cl 0.556 0.004 0.583
Cl 0.487 0.258 0.169
Cl 0.179 0.436 0.861
Cl 0.607 0.768 0.288
K has 8 Cl at 3.01–3.43 Å; Na has 6 Cl at 2.64–3.10 Å; Ca has 6 or 7 Cl at 2.66–2.96 Å; Ag has 6 Cl at 2.57–3.05 Å; Hg has 7 Cl at 2.83–3.35 Å.
Volume 25.62 Å³/atom. Energy +1.4 meV/atom.
By those neighbours, no two K share an anion; no two Na share an anion; the Ca polyhedra share corners and edges with one another and form a three-dimensional network; the Ag polyhedra share corners and edges with one another and form chains; no two Hg share an anion. All the bonds between cations and anions together form a three-dimensional network.

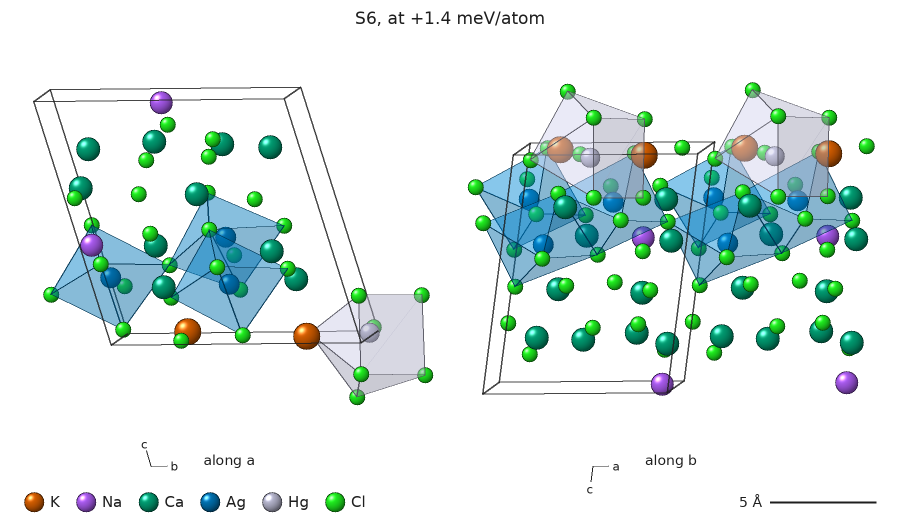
S6, at +1.4 meV/atom, seen along a (left) and along b (right), with its conventional cell outlined. Polyhedra are drawn round Ag and Hg, and the bonds of K, Na and Ca are left out.

S7, with 46 atoms in the cell that was calculated:
P1; a 8.749, b 11.951, c 12.130, α 106.3, β 95.3, γ 99.7
K 0.199 0.263 0.014
K 0.938 0.509 0.010
Na 0.658 0.010 0.387
Na 0.439 0.994 0.996
Ca 0.403 0.254 0.378
Ca 0.946 0.874 0.807
Ca 0.038 0.999 0.223
Ca 0.763 0.510 0.608
Ca 0.723 0.130 0.787
Ca 0.895 0.748 0.378
Ca 0.453 0.374 0.797
Ca 0.253 0.009 0.609
Ca 0.233 0.634 0.783
Ca 0.800 0.268 0.229
Ag 0.298 0.752 0.228
Ag 0.201 0.547 0.409
Ag 0.529 0.516 0.235
Hg 0.645 0.728 0.027
Cl 0.010 0.077 0.744
Cl 0.119 0.001 0.016
Cl 0.425 0.158 0.839
Cl 0.738 0.026 0.179
Cl 0.346 0.764 0.011
Cl 0.715 0.271 0.443
Cl 0.842 0.508 0.294
Cl 0.743 0.348 0.744
Cl 0.492 0.492 0.447
Cl 0.312 0.235 0.581
Cl 0.556 0.003 0.583
Cl 0.984 0.761 0.169
Cl 0.184 0.432 0.853
Cl 0.103 0.244 0.285
Cl 0.519 0.580 0.743
Cl 0.584 0.487 0.019
Cl 0.934 0.654 0.832
Cl 0.225 0.515 0.193
Cl 0.850 0.254 0.010
Cl 0.207 0.781 0.446
Cl 0.344 0.013 0.304
Cl 0.239 0.852 0.748
Cl 0.975 0.992 0.440
Cl 0.817 0.737 0.585
Cl 0.068 0.501 0.573
Cl 0.488 0.241 0.164
Cl 0.675 0.934 0.861
Cl 0.607 0.762 0.288
K has 7 or 8 Cl at 3.02–3.53 Å; Na has 6 or 7 Cl at 2.63–3.18 Å; Ca has 6 or 7 Cl at 2.66–2.97 Å; Ag has 4 or 6 Cl at 2.53–3.10 Å; Hg has 4 Cl at 2.72–3.19 Å.
Volume 25.79 Å³/atom. Energy +1.5 meV/atom.
By those neighbours, the K polyhedra share faces with one another and form isolated groups; the Na polyhedra share corners with one another and form isolated groups; the Ca polyhedra share corners and edges with one another and form a three-dimensional network; the Ag polyhedra share edges with one another and form isolated groups; no two Hg share an anion. All the bonds between cations and anions together form a three-dimensional network.

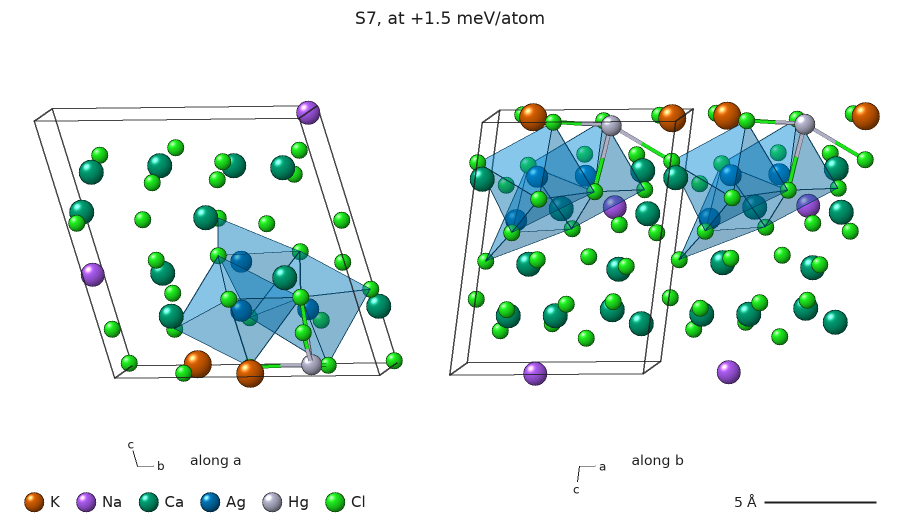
S7, at +1.5 meV/atom, seen along a (left) and along b (right), with its conventional cell outlined. Polyhedra are drawn round Ag, and the bonds of K, Na and Ca are left out.

S8, with 46 atoms in the cell that was calculated:
P1; a 8.780, b 11.890, c 12.076, α 106.3, β 95.2, γ 99.9
K 0.689 0.759 0.015
K 0.431 0.008 0.007
Na 0.527 0.505 0.224
Na 0.935 0.500 0.997
Ca 0.895 0.752 0.375
Ca 0.452 0.381 0.813
Ca 0.258 0.015 0.608
Ca 0.222 0.631 0.784
Ca 0.298 0.764 0.230
Ca 0.395 0.252 0.379
Ca 0.954 0.878 0.800
Ca 0.750 0.513 0.607
Ca 0.730 0.135 0.781
Ca 0.803 0.269 0.234
Ag 0.184 0.525 0.398
Ag 0.033 0.006 0.231
Ag 0.687 0.025 0.397
Hg 0.166 0.244 0.020
Cl 0.512 0.585 0.749
Cl 0.086 0.005 0.020
Cl 0.926 0.660 0.838
Cl 0.731 0.027 0.186
Cl 0.341 0.753 0.010
Cl 0.209 0.779 0.445
Cl 0.840 0.511 0.306
Cl 0.241 0.852 0.746
Cl 0.986 0.994 0.444
Cl 0.812 0.741 0.583
Cl 0.056 0.505 0.576
Cl 0.987 0.748 0.163
Cl 0.683 0.935 0.854
Cl 0.105 0.260 0.290
Cl 0.017 0.084 0.743
Cl 0.622 0.501 0.019
Cl 0.434 0.157 0.833
Cl 0.221 0.523 0.185
Cl 0.852 0.265 0.011
Cl 0.709 0.276 0.446
Cl 0.347 0.009 0.294
Cl 0.739 0.354 0.745
Cl 0.481 0.493 0.448
Cl 0.317 0.243 0.588
Cl 0.562 0.004 0.574
Cl 0.492 0.261 0.172
Cl 0.173 0.434 0.860
Cl 0.603 0.758 0.284
K has 7 or 8 Cl at 3.00–3.41 Å; Na has 6 or 7 Cl at 2.67–3.21 Å; Ca has 6 or 7 Cl at 2.66–2.96 Å; Ag has 5 or 6 Cl at 2.54–3.01 Å (uncounted ones from 3.08); Hg has 5 Cl at 2.80–3.30 Å (uncounted ones from 3.37).
Volume 25.64 Å³/atom. Energy +1.5 meV/atom.
By those neighbours, the K polyhedra share faces with one another and form isolated groups; the Na polyhedra share corners with one another and form chains; the Ca polyhedra share corners and edges with one another and form a three-dimensional network; the Ag polyhedra share corners and edges with one another and form isolated groups; no two Hg share an anion. All the bonds between cations and anions together form a three-dimensional network.

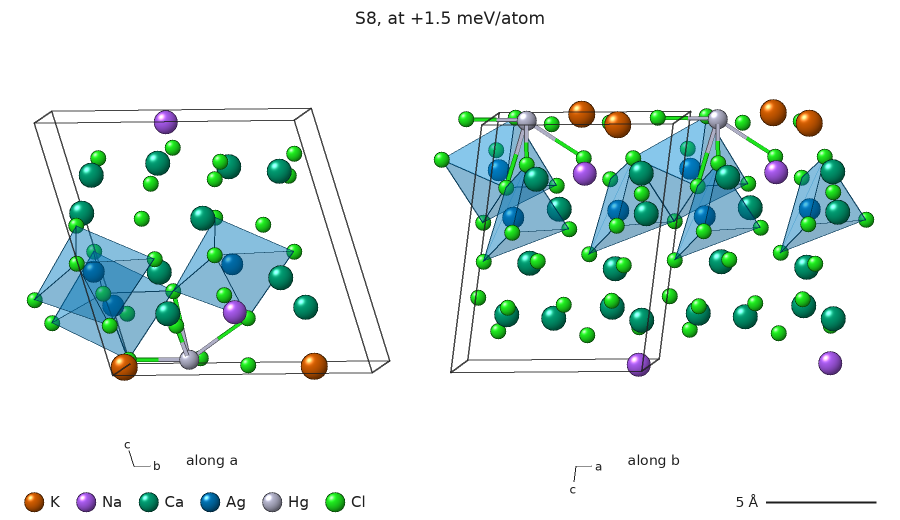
S8, at +1.5 meV/atom, seen along a (left) and along b (right), with its conventional cell outlined. Polyhedra are drawn round Ag, and the bonds of K, Na and Ca are left out.

S9, with 46 atoms in the cell that was calculated:
P1; a 8.780, b 11.900, c 12.085, α 106.4, β 95.4, γ 99.9
K 0.933 0.509 0.007
K 0.682 0.766 0.015
Na 0.678 0.028 0.393
Na 0.431 0.009 0.991
Ca 0.890 0.756 0.374
Ca 0.445 0.383 0.808
Ca 0.251 0.019 0.604
Ca 0.223 0.642 0.783
Ca 0.796 0.271 0.231
Ca 0.392 0.258 0.376
Ca 0.953 0.889 0.803
Ca 0.749 0.520 0.610
Ca 0.720 0.137 0.782
Ca 0.298 0.773 0.229
Ag 0.184 0.533 0.400
Ag 0.518 0.497 0.220
Ag 0.029 0.017 0.226
Hg 0.170 0.253 0.018
Cl 0.510 0.589 0.746
Cl 0.591 0.509 0.021
Cl 0.426 0.162 0.837
Cl 0.227 0.533 0.188
Cl 0.845 0.255 0.010
Cl 0.204 0.782 0.443
Cl 0.349 0.016 0.308
Cl 0.238 0.860 0.744
Cl 0.981 0.999 0.442
Cl 0.812 0.747 0.583
Cl 0.053 0.513 0.575
Cl 0.483 0.247 0.163
Cl 0.173 0.442 0.851
Cl 0.604 0.775 0.285
Cl 0.010 0.092 0.742
Cl 0.114 0.016 0.019
Cl 0.925 0.670 0.837
Cl 0.728 0.031 0.175
Cl 0.340 0.778 0.009
Cl 0.706 0.280 0.444
Cl 0.841 0.514 0.292
Cl 0.733 0.359 0.747
Cl 0.484 0.499 0.441
Cl 0.314 0.248 0.584
Cl 0.553 0.006 0.578
Cl 0.988 0.767 0.167
Cl 0.677 0.938 0.858
Cl 0.102 0.269 0.289
K has 8 Cl at 2.99–3.59 Å; Na has 6 or 7 Cl at 2.65–3.19 Å; Ca has 6 or 7 Cl at 2.65–2.96 Å; Ag has 5 or 6 Cl at 2.55–2.98 Å; Hg has 4 Cl at 2.78–3.32 Å (uncounted ones from 3.35).
Volume 25.65 Å³/atom. Energy +1.6 meV/atom.
By those neighbours, the K polyhedra share faces with one another and form isolated groups; the Na polyhedra share corners with one another and form isolated groups; the Ca polyhedra share corners and edges with one another and form a three-dimensional network; the Ag polyhedra share corners and edges with one another and form isolated groups; no two Hg share an anion. All the bonds between cations and anions together form a three-dimensional network.

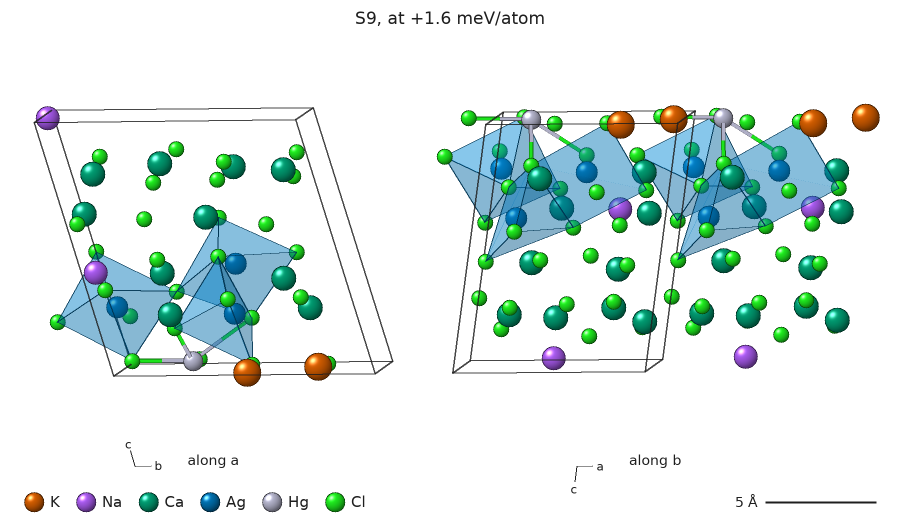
S9, at +1.6 meV/atom, seen along a (left) and along b (right), with its conventional cell outlined. Polyhedra are drawn round Ag, and the bonds of K, Na and Ca are left out.

S10, with 46 atoms in the cell that was calculated:
P1; a 8.777, b 11.973, c 12.241, α 106.0, β 95.5, γ 100.0
K 0.257 0.015 0.590
K 0.754 0.511 0.594
Na 0.778 0.271 0.223
Na 0.297 0.763 0.229
Ca 0.896 0.752 0.375
Ca 0.157 0.513 0.381
Ca 0.463 0.382 0.814
Ca 0.948 0.501 0.989
Ca 0.242 0.644 0.793
Ca 0.381 0.245 0.372
Ca 0.661 0.015 0.378
Ca 0.961 0.885 0.809
Ca 0.432 0.009 0.988
Ca 0.748 0.143 0.792
Ag 0.151 0.244 0.081
Ag 0.520 0.507 0.214
Ag 0.925 0.926 0.153
Hg 0.670 0.745 0.007
Cl 0.531 0.600 0.776
Cl 0.634 0.506 0.029
Cl 0.460 0.168 0.856
Cl 0.208 0.510 0.161
Cl 0.878 0.277 0.017
Cl 0.203 0.751 0.434
Cl 0.351 0.006 0.314
Cl 0.262 0.866 0.772
Cl 0.962 0.987 0.390
Cl 0.845 0.769 0.590
Cl 0.100 0.509 0.588
Cl 0.446 0.239 0.150
Cl 0.193 0.449 0.871
Cl 0.606 0.766 0.287
Cl 0.030 0.095 0.767
Cl 0.118 0.002 0.029
Cl 0.956 0.670 0.858
Cl 0.689 0.031 0.158
Cl 0.369 0.782 0.017
Cl 0.692 0.254 0.427
Cl 0.847 0.511 0.316
Cl 0.765 0.366 0.774
Cl 0.459 0.488 0.413
Cl 0.351 0.274 0.593
Cl 0.605 0.010 0.584
Cl 0.984 0.721 0.157
Cl 0.685 0.945 0.868
Cl 0.087 0.268 0.300
K has 8 Cl at 3.05–3.57 Å; Na has 6 Cl at 2.71–2.89 Å; Ca has 6 or 7 Cl at 2.63–2.92 Å; Ag has 4 to 6 Cl at 2.57–3.02 Å; Hg has 5 Cl at 2.76–3.30 Å (uncounted ones from 3.34).
Volume 26.16 Å³/atom. Energy +1.6 meV/atom.
By those neighbours, no two K share an anion; no two Na share an anion; the Ca polyhedra share corners and edges with one another and form a three-dimensional network; the Ag polyhedra share corners and edges with one another and form isolated groups; no two Hg share an anion. All the bonds between cations and anions together form a three-dimensional network.

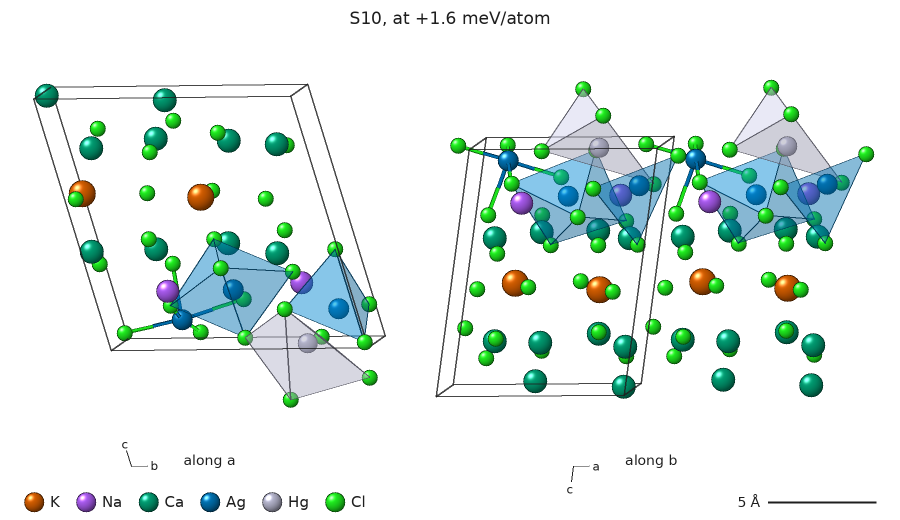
S10, at +1.6 meV/atom, seen along a (left) and along b (right), with its conventional cell outlined. Polyhedra are drawn round Ag and Hg where four to nine neighbours enclose it, and the bonds of K, Na and Ca are left out.

S11, with 46 atoms in the cell that was calculated:
P1; a 8.767, b 11.875, c 12.101, α 106.6, β 95.1, γ 99.5
K 0.690 0.756 0.015
K 0.191 0.264 0.017
Na 0.035 0.010 0.228
Na 0.427 0.000 0.992
Ca 0.894 0.753 0.379
Ca 0.455 0.379 0.802
Ca 0.254 0.013 0.605
Ca 0.224 0.635 0.789
Ca 0.300 0.766 0.229
Ca 0.397 0.252 0.377
Ca 0.958 0.885 0.807
Ca 0.756 0.516 0.610
Ca 0.724 0.133 0.783
Ca 0.798 0.264 0.232
Ag 0.187 0.528 0.403
Ag 0.684 0.024 0.397
Ag 0.534 0.506 0.233
Hg 0.918 0.498 0.015
Cl 0.515 0.587 0.749
Cl 0.243 0.853 0.743
Cl 0.926 0.663 0.836
Cl 0.728 0.023 0.184
Cl 0.350 0.770 0.012
Cl 0.209 0.776 0.444
Cl 0.845 0.509 0.302
Cl 0.815 0.744 0.587
Cl 0.982 0.994 0.448
Cl 0.680 0.936 0.861
Cl 0.061 0.505 0.579
Cl 0.990 0.763 0.172
Cl 0.115 0.003 0.018
Cl 0.105 0.260 0.286
Cl 0.016 0.089 0.748
Cl 0.597 0.495 0.021
Cl 0.427 0.159 0.837
Cl 0.233 0.525 0.191
Cl 0.842 0.254 0.011
Cl 0.710 0.278 0.446
Cl 0.343 0.010 0.309
Cl 0.741 0.352 0.743
Cl 0.486 0.494 0.447
Cl 0.315 0.242 0.584
Cl 0.560 0.003 0.576
Cl 0.487 0.245 0.164
Cl 0.184 0.435 0.859
Cl 0.605 0.761 0.285
K has 8 Cl at 3.01–3.42 Å; Na has 6 or 7 Cl at 2.69–3.28 Å; Ca has 6 or 7 Cl at 2.66–2.97 Å; Ag has 5 or 6 Cl at 2.55–3.04 Å (uncounted ones from 3.08); Hg has 7 Cl at 2.82–3.34 Å.
Volume 25.61 Å³/atom. Energy +1.6 meV/atom.
By those neighbours, no two K share an anion; the Na polyhedra share corners with one another and form chains; the Ca polyhedra share corners and edges with one another and form a three-dimensional network; the Ag polyhedra share corners and edges with one another and form isolated groups; no two Hg share an anion. All the bonds between cations and anions together form a three-dimensional network.

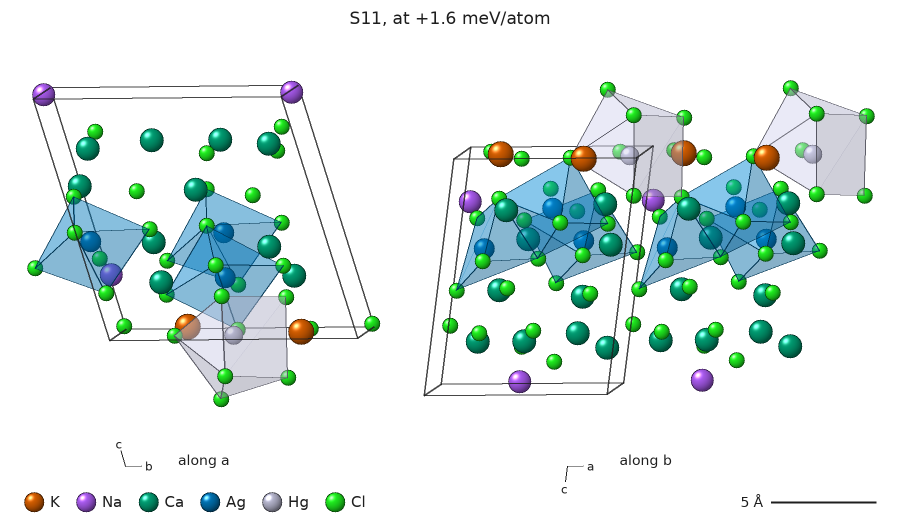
S11, at +1.6 meV/atom, seen along a (left) and along b (right), with its conventional cell outlined. Polyhedra are drawn round Ag and Hg, and the bonds of K, Na and Ca are left out.

S12, with 46 atoms in the cell that was calculated:
P1; a 8.776, b 11.888, c 12.093, α 106.3, β 95.4, γ 99.9
K 0.694 0.765 0.014
K 0.435 0.009 0.005
Na 0.684 0.027 0.392
Na 0.938 0.505 0.994
Ca 0.898 0.753 0.374
Ca 0.454 0.385 0.813
Ca 0.260 0.019 0.609
Ca 0.225 0.635 0.784
Ca 0.301 0.767 0.230
Ca 0.397 0.257 0.378
Ca 0.957 0.883 0.800
Ca 0.754 0.516 0.606
Ca 0.730 0.139 0.783
Ca 0.805 0.273 0.231
Ag 0.189 0.530 0.401
Ag 0.036 0.010 0.231
Ag 0.525 0.507 0.217
Hg 0.171 0.248 0.022
Cl 0.515 0.588 0.747
Cl 0.092 0.009 0.020
Cl 0.929 0.664 0.837
Cl 0.738 0.032 0.177
Cl 0.345 0.756 0.010
Cl 0.212 0.781 0.445
Cl 0.845 0.514 0.306
Cl 0.244 0.856 0.746
Cl 0.989 0.996 0.442
Cl 0.818 0.744 0.582
Cl 0.059 0.507 0.576
Cl 0.991 0.750 0.163
Cl 0.686 0.937 0.853
Cl 0.107 0.265 0.290
Cl 0.018 0.088 0.742
Cl 0.626 0.507 0.021
Cl 0.435 0.163 0.836
Cl 0.227 0.526 0.186
Cl 0.856 0.272 0.010
Cl 0.711 0.277 0.444
Cl 0.357 0.013 0.296
Cl 0.741 0.358 0.746
Cl 0.488 0.498 0.444
Cl 0.320 0.248 0.587
Cl 0.561 0.008 0.578
Cl 0.493 0.262 0.170
Cl 0.177 0.439 0.861
Cl 0.610 0.772 0.286
K has 7 or 8 Cl at 3.00–3.41 Å; Na has 6 or 7 Cl at 2.64–3.20 Å; Ca has 6 or 7 Cl at 2.66–2.96 Å; Ag has 5 or 6 Cl at 2.56–2.98 Å (uncounted ones from 3.08); Hg has 5 Cl at 2.81–3.30 Å (uncounted ones from 3.37).
Volume 25.64 Å³/atom. Energy +1.6 meV/atom.
By those neighbours, the K polyhedra share faces with one another and form isolated groups; no two Na share an anion; the Ca polyhedra share corners and edges with one another and form a three-dimensional network; the Ag polyhedra share corners and edges with one another and form isolated groups; no two Hg share an anion. All the bonds between cations and anions together form a three-dimensional network.

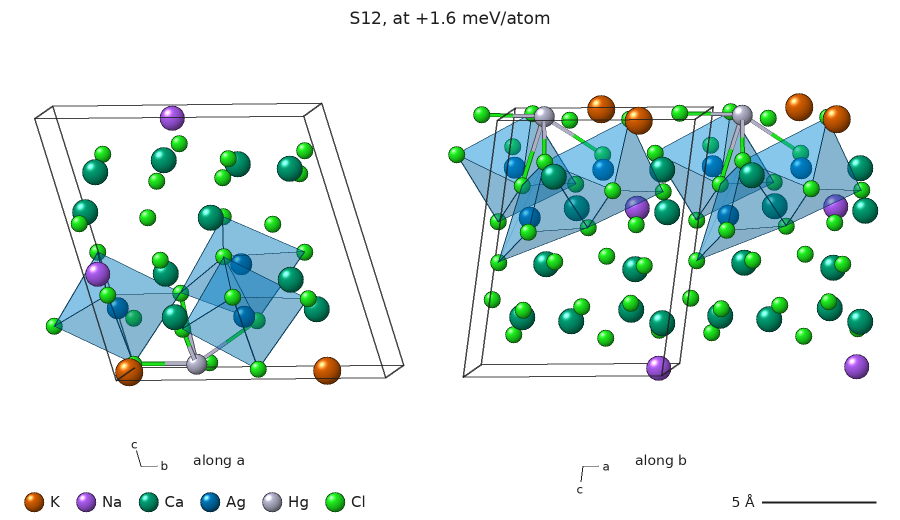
S12, at +1.6 meV/atom, seen along a (left) and along b (right), with its conventional cell outlined. Polyhedra are drawn round Ag, and the bonds of K, Na and Ca are left out.

S13, with 46 atoms in the cell that was calculated:
P1; a 8.778, b 11.881, c 12.097, α 106.3, β 95.5, γ 99.9
K 0.186 0.251 0.003
K 0.929 0.499 0.994
Na 0.677 0.016 0.386
Na 0.437 0.993 0.991
Ca 0.894 0.744 0.367
Ca 0.451 0.371 0.789
Ca 0.246 0.005 0.598
Ca 0.228 0.627 0.770
Ca 0.795 0.256 0.218
Ca 0.389 0.242 0.363
Ca 0.948 0.872 0.802
Ca 0.755 0.505 0.596
Ca 0.716 0.122 0.775
Ca 0.299 0.760 0.222
Ag 0.186 0.517 0.386
Ag 0.531 0.498 0.219
Ag 0.016 0.996 0.206
Hg 0.667 0.739 0.008
Cl 0.514 0.576 0.730
Cl 0.586 0.500 0.009
Cl 0.421 0.154 0.830
Cl 0.230 0.518 0.174
Cl 0.839 0.246 0.999
Cl 0.207 0.767 0.434
Cl 0.351 0.002 0.295
Cl 0.235 0.847 0.736
Cl 0.982 0.986 0.431
Cl 0.816 0.734 0.575
Cl 0.059 0.495 0.562
Cl 0.483 0.240 0.152
Cl 0.181 0.426 0.842
Cl 0.604 0.759 0.281
Cl 0.006 0.075 0.737
Cl 0.121 0.992 0.010
Cl 0.931 0.648 0.821
Cl 0.719 0.016 0.166
Cl 0.349 0.756 0.000
Cl 0.705 0.266 0.432
Cl 0.844 0.501 0.283
Cl 0.738 0.343 0.734
Cl 0.485 0.485 0.431
Cl 0.311 0.233 0.571
Cl 0.549 0.995 0.571
Cl 0.989 0.751 0.160
Cl 0.670 0.924 0.849
Cl 0.101 0.253 0.272
K has 7 or 8 Cl at 2.99–3.40 Å; Na has 6 or 7 Cl at 2.65–3.25 Å; Ca has 6 or 7 Cl at 2.65–2.97 Å; Ag has 5 or 6 Cl at 2.55–3.02 Å (uncounted ones from 3.09); Hg has 6 Cl at 2.81–3.35 Å (uncounted ones from 3.39).
Volume 25.64 Å³/atom. Energy +1.7 meV/atom.
By those neighbours, the K polyhedra share faces with one another and form isolated groups; the Na polyhedra share corners with one another and form isolated groups; the Ca polyhedra share corners and edges with one another and form a three-dimensional network; the Ag polyhedra share corners and edges with one another and form isolated groups; no two Hg share an anion. All the bonds between cations and anions together form a three-dimensional network.

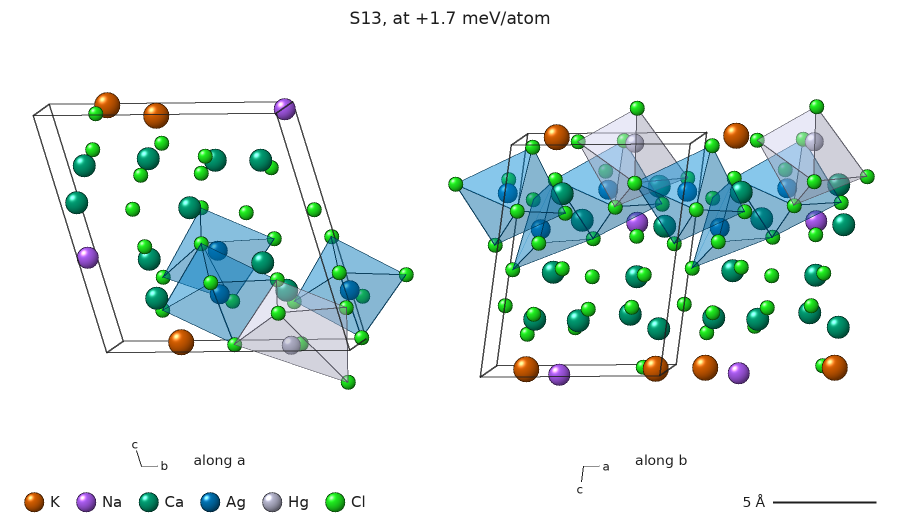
S13, at +1.7 meV/atom, seen along a (left) and along b (right), with its conventional cell outlined. Polyhedra are drawn round Ag and Hg, and the bonds of K, Na and Ca are left out.

S14, with 46 atoms in the cell that was calculated:
P1; a 8.791, b 11.890, c 12.080, α 106.4, β 95.4, γ 99.9
K 0.433 0.002 0.008
K 0.181 0.259 0.017
Na 0.679 0.025 0.396
Na 0.926 0.504 0.986
Ca 0.896 0.751 0.376
Ca 0.454 0.384 0.803
Ca 0.249 0.016 0.612
Ca 0.224 0.632 0.781
Ca 0.298 0.764 0.233
Ca 0.389 0.251 0.375
Ca 0.945 0.877 0.809
Ca 0.753 0.512 0.602
Ca 0.721 0.136 0.786
Ca 0.799 0.269 0.228
Ag 0.185 0.524 0.397
Ag 0.019 0.993 0.222
Ag 0.533 0.512 0.226
Hg 0.672 0.751 0.018
Cl 0.513 0.586 0.742
Cl 0.093 0.000 0.022
Cl 0.929 0.653 0.834
Cl 0.730 0.029 0.180
Cl 0.346 0.747 0.011
Cl 0.208 0.777 0.447
Cl 0.840 0.511 0.309
Cl 0.235 0.854 0.749
Cl 0.985 0.993 0.441
Cl 0.816 0.742 0.585
Cl 0.058 0.500 0.574
Cl 0.987 0.740 0.163
Cl 0.674 0.934 0.852
Cl 0.102 0.262 0.284
Cl 0.009 0.084 0.748
Cl 0.614 0.513 0.019
Cl 0.424 0.167 0.841
Cl 0.231 0.523 0.185
Cl 0.842 0.276 0.010
Cl 0.704 0.273 0.441
Cl 0.352 0.008 0.295
Cl 0.738 0.354 0.743
Cl 0.482 0.493 0.444
Cl 0.311 0.243 0.584
Cl 0.550 0.008 0.581
Cl 0.487 0.261 0.168
Cl 0.178 0.434 0.860
Cl 0.606 0.769 0.292
K has 8 Cl at 3.00–3.59 Å; Na has 6 Cl at 2.64–3.10 Å; Ca has 6 or 7 Cl at 2.65–2.95 Å; Ag has 5 or 6 Cl at 2.56–3.01 Å (uncounted ones from 3.08); Hg has 4 Cl at 2.78–3.26 Å (uncounted ones from 3.36).
Volume 25.65 Å³/atom. Energy +1.7 meV/atom.
By those neighbours, the K polyhedra share faces with one another and form isolated groups; no two Na share an anion; the Ca polyhedra share corners and edges with one another and form a three-dimensional network; the Ag polyhedra share corners and edges with one another and form isolated groups; no two Hg share an anion. All the bonds between cations and anions together form a three-dimensional network.

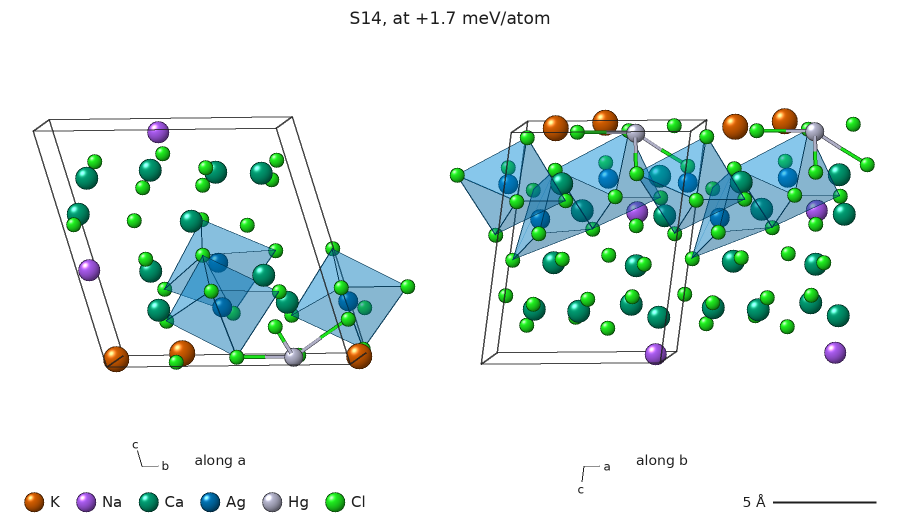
S14, at +1.7 meV/atom, seen along a (left) and along b (right), with its conventional cell outlined. Polyhedra are drawn round Ag, and the bonds of K, Na and Ca are left out.

S15, with 46 atoms in the cell that was calculated:
P1; a 6.607, b 7.449, c 24.743, α 88.4, β 89.8, γ 89.6
K 0.576 0.519 0.390
K 0.094 0.606 0.740
Na 0.069 0.436 0.472
Na 0.976 0.018 0.378
Ca 0.040 0.838 0.559
Ca 0.553 0.325 0.568
Ca 0.026 0.178 0.863
Ca 0.524 0.682 0.862
Ca 0.526 0.640 0.135
Ca 0.016 0.141 0.134
Ca 0.522 0.944 0.273
Ca 0.022 0.443 0.274
Ca 0.519 0.983 0.002
Ca 0.029 0.484 0.001
Ag 0.510 0.946 0.462
Ag 0.605 0.718 0.660
Ag 0.084 0.144 0.687
Hg 0.477 0.115 0.747
Cl 0.246 0.132 0.523
Cl 0.361 0.626 0.521
Cl 0.866 0.767 0.463
Cl 0.733 0.243 0.473
Cl 0.267 0.401 0.090
Cl 0.276 0.900 0.089
Cl 0.711 0.979 0.903
Cl 0.839 0.479 0.902
Cl 0.351 0.873 0.372
Cl 0.169 0.353 0.373
Cl 0.859 0.538 0.603
Cl 0.767 0.043 0.614
Cl 0.720 0.930 0.176
Cl 0.821 0.430 0.178
Cl 0.338 0.387 0.824
Cl 0.209 0.888 0.823
Cl 0.226 0.195 0.958
Cl 0.323 0.696 0.958
Cl 0.766 0.720 0.046
Cl 0.780 0.222 0.045
Cl 0.210 0.146 0.232
Cl 0.338 0.643 0.234
Cl 0.678 0.757 0.761
Cl 0.863 0.250 0.762
Cl 0.247 0.860 0.651
Cl 0.357 0.390 0.660
Cl 0.839 0.741 0.312
Cl 0.716 0.226 0.313
K has 6 Cl at 3.01–3.26 Å; Na has 5 Cl at 2.63–2.87 Å; Ca has 6 Cl at 2.68–2.81 Å; Ag has 4 or 5 Cl at 2.51–2.95 Å; Hg has 5 Cl at 2.77–3.06 Å.
Volume 26.46 Å³/atom. Energy +1.7 meV/atom.
By those neighbours, no two K share an anion; the Na polyhedra share corners with one another and form chains; the Ca polyhedra share corners and edges with one another and form sheets; the Ag polyhedra share corners with one another and form isolated groups and sheets; no two Hg share an anion. All the bonds between cations and anions together form a three-dimensional network.

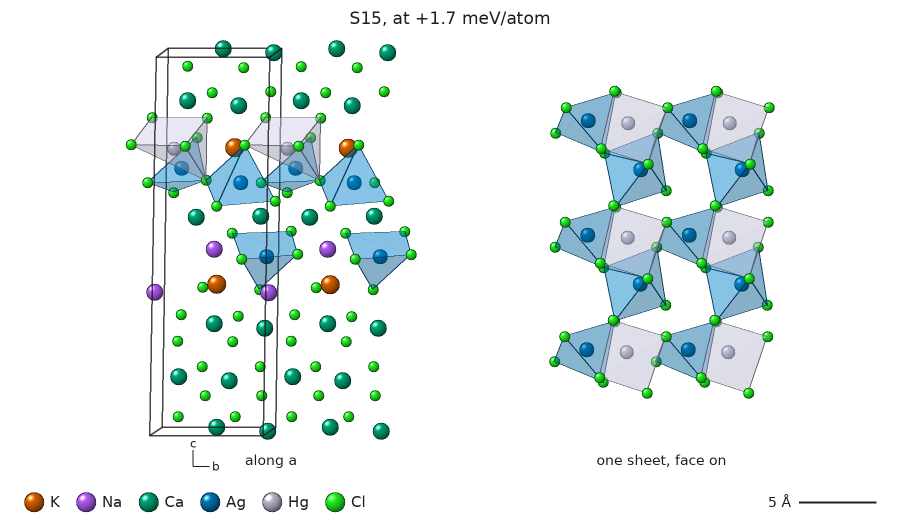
S15, at +1.7 meV/atom, seen along a (left) and as one sheet, face on (right), with its conventional cell outlined. Polyhedra are drawn round Ag and Hg, and the bonds of K, Na and Ca are left out.

S16, with 46 atoms in the cell that was calculated:
P1; a 8.778, b 11.881, c 12.079, α 106.2, β 95.3, γ 99.8
K 0.689 0.759 0.013
K 0.433 0.007 0.006
Na 0.035 0.007 0.231
Na 0.938 0.501 0.998
Ca 0.895 0.750 0.375
Ca 0.452 0.381 0.813
Ca 0.259 0.015 0.607
Ca 0.223 0.632 0.784
Ca 0.300 0.764 0.232
Ca 0.399 0.254 0.379
Ca 0.955 0.880 0.799
Ca 0.751 0.514 0.607
Ca 0.731 0.136 0.781
Ca 0.804 0.270 0.233
Ag 0.186 0.526 0.400
Ag 0.690 0.025 0.396
Ag 0.521 0.505 0.218
Hg 0.170 0.244 0.020
Cl 0.512 0.584 0.748
Cl 0.089 0.007 0.017
Cl 0.927 0.661 0.838
Cl 0.733 0.028 0.184
Cl 0.342 0.753 0.010
Cl 0.210 0.778 0.445
Cl 0.845 0.510 0.305
Cl 0.243 0.852 0.745
Cl 0.986 0.992 0.446
Cl 0.812 0.741 0.583
Cl 0.057 0.505 0.577
Cl 0.989 0.753 0.165
Cl 0.684 0.935 0.852
Cl 0.105 0.258 0.290
Cl 0.019 0.087 0.743
Cl 0.624 0.502 0.020
Cl 0.435 0.157 0.833
Cl 0.221 0.523 0.185
Cl 0.853 0.266 0.010
Cl 0.711 0.277 0.446
Cl 0.345 0.010 0.295
Cl 0.740 0.356 0.746
Cl 0.484 0.496 0.444
Cl 0.319 0.245 0.587
Cl 0.563 0.006 0.573
Cl 0.493 0.260 0.171
Cl 0.175 0.435 0.861
Cl 0.606 0.762 0.284
K has 7 or 8 Cl at 3.00–3.40 Å; Na has 6 or 7 Cl at 2.67–3.21 Å; Ca has 6 or 7 Cl at 2.67–2.97 Å; Ag has 5 or 6 Cl at 2.55–3.06 Å (uncounted ones from 3.11); Hg has 5 Cl at 2.78–3.34 Å (uncounted ones from 3.35).
Volume 25.63 Å³/atom. Energy +1.9 meV/atom.
By those neighbours, the K polyhedra share faces with one another and form isolated groups; the Na polyhedra share corners with one another and form isolated groups; the Ca polyhedra share corners and edges with one another and form a three-dimensional network; the Ag polyhedra share corners and edges with one another and form chains; no two Hg share an anion. All the bonds between cations and anions together form a three-dimensional network.

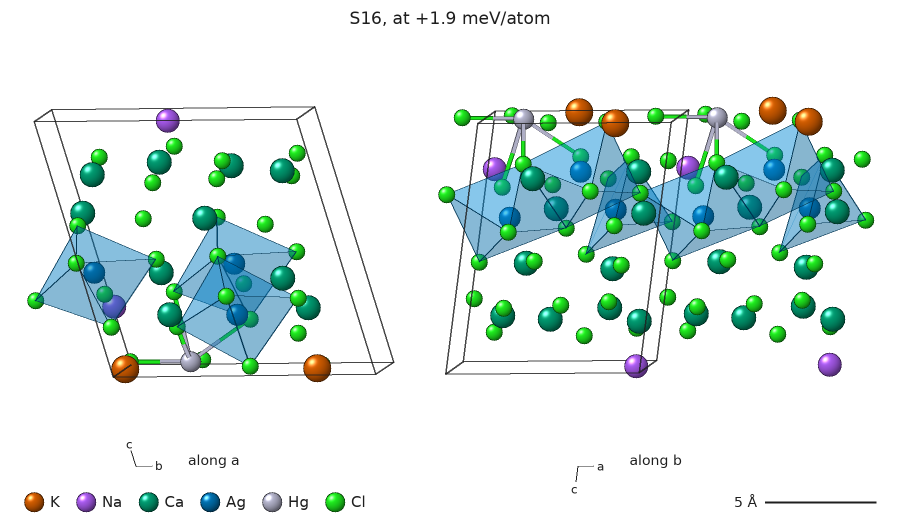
S16, at +1.9 meV/atom, seen along a (left) and along b (right), with its conventional cell outlined. Polyhedra are drawn round Ag, and the bonds of K, Na and Ca are left out.

S17, with 46 atoms in the cell that was calculated:
P1; a 8.786, b 11.943, c 12.271, α 106.2, β 95.7, γ 100.0
K 0.250 0.012 0.594
K 0.756 0.513 0.592
Na 0.799 0.260 0.228
Na 0.024 0.001 0.216
Ca 0.881 0.744 0.372
Ca 0.162 0.514 0.378
Ca 0.461 0.385 0.809
Ca 0.933 0.510 0.988
Ca 0.247 0.642 0.792
Ca 0.400 0.254 0.375
Ca 0.651 0.007 0.380
Ca 0.965 0.883 0.812
Ca 0.449 0.000 0.988
Ca 0.741 0.143 0.791
Ag 0.426 0.426 0.153
Ag 0.645 0.742 0.079
Ag 0.277 0.770 0.224
Hg 0.171 0.245 0.005
Cl 0.531 0.597 0.770
Cl 0.620 0.502 0.029
Cl 0.456 0.170 0.858
Cl 0.189 0.531 0.158
Cl 0.870 0.282 0.016
Cl 0.193 0.754 0.427
Cl 0.339 0.010 0.314
Cl 0.267 0.864 0.771
Cl 0.950 0.986 0.420
Cl 0.850 0.771 0.592
Cl 0.105 0.510 0.583
Cl 0.487 0.221 0.158
Cl 0.185 0.445 0.867
Cl 0.585 0.762 0.299
Cl 0.029 0.100 0.773
Cl 0.139 0.009 0.023
Cl 0.960 0.669 0.856
Cl 0.709 0.007 0.162
Cl 0.371 0.778 0.019
Cl 0.703 0.248 0.433
Cl 0.853 0.504 0.312
Cl 0.761 0.366 0.772
Cl 0.464 0.488 0.390
Cl 0.349 0.271 0.589
Cl 0.593 0.007 0.587
Cl 0.945 0.742 0.150
Cl 0.695 0.949 0.871
Cl 0.107 0.263 0.287
K has 8 Cl at 3.04–3.59 Å; Na has 6 Cl at 2.68–2.94 Å; Ca has 6 or 7 Cl at 2.64–2.94 Å; Ag has 4 to 6 Cl at 2.59–2.97 Å; Hg has 5 Cl at 2.76–3.29 Å (uncounted ones from 3.33).
Volume 26.14 Å³/atom. Energy +2.0 meV/atom.
By those neighbours, no two K share an anion; the Na polyhedra share edges with one another and form isolated groups; the Ca polyhedra share corners and edges with one another and form a three-dimensional network; the Ag polyhedra share corners and edges with one another and form chains; no two Hg share an anion. All the bonds between cations and anions together form a three-dimensional network.

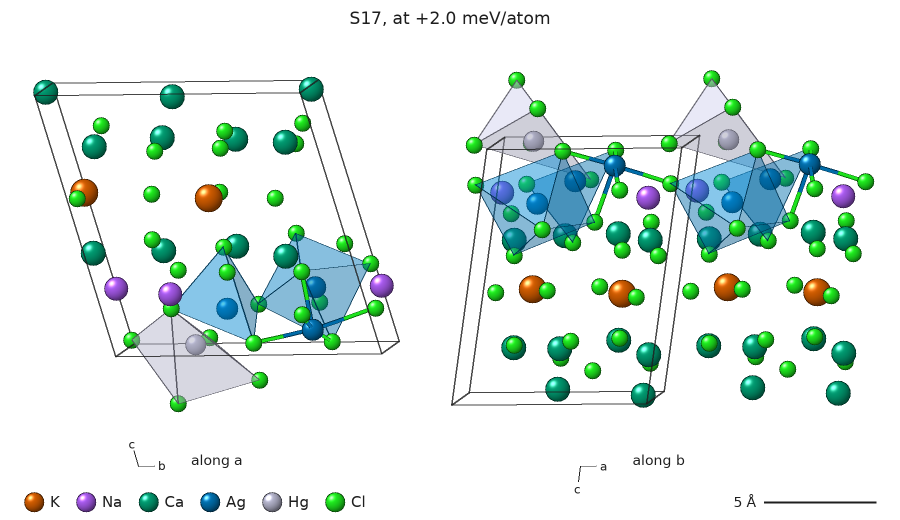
S17, at +2.0 meV/atom, seen along a (left) and along b (right), with its conventional cell outlined. Polyhedra are drawn round Ag and Hg where four to nine neighbours enclose it, and the bonds of K, Na and Ca are left out.

S68, with 46 atoms in the cell that was calculated:
P1; a 6.715, b 7.420, c 24.025, α 90.0, β 90.4, γ 90.0
K 0.583 0.544 0.399
K 0.063 0.595 0.736
Na 0.541 0.688 0.638
Na 0.060 0.465 0.501
Ca 0.016 0.062 0.397
Ca 0.032 0.175 0.857
Ca 0.535 0.672 0.854
Ca 0.547 0.656 0.133
Ca 0.035 0.158 0.134
Ca 0.542 0.975 0.275
Ca 0.044 0.482 0.277
Ca 0.488 0.099 0.733
Ca 0.531 0.993 0.998
Ca 0.044 0.496 0.998
Ag 0.562 0.934 0.493
Ag 0.548 0.314 0.564
Ag 0.013 0.201 0.646
Hg 0.028 0.889 0.565
Cl 0.246 0.141 0.503
Cl 0.407 0.635 0.528
Cl 0.895 0.770 0.458
Cl 0.758 0.238 0.467
Cl 0.281 0.416 0.089
Cl 0.295 0.914 0.088
Cl 0.724 0.975 0.898
Cl 0.857 0.486 0.896
Cl 0.375 0.911 0.374
Cl 0.177 0.398 0.379
Cl 0.881 0.506 0.605
Cl 0.669 0.034 0.625
Cl 0.739 0.953 0.176
Cl 0.841 0.452 0.179
Cl 0.352 0.367 0.815
Cl 0.242 0.899 0.816
Cl 0.236 0.200 0.955
Cl 0.339 0.697 0.953
Cl 0.781 0.735 0.043
Cl 0.796 0.236 0.043
Cl 0.232 0.177 0.234
Cl 0.362 0.668 0.235
Cl 0.662 0.761 0.751
Cl 0.855 0.235 0.757
Cl 0.219 0.905 0.673
Cl 0.358 0.376 0.667
Cl 0.865 0.786 0.316
Cl 0.755 0.251 0.317
K has 7 Cl at 2.95–3.44 Å; Na has 6 Cl at 2.71–3.07 Å; Ca has 6 or 7 Cl at 2.68–3.03 Å; Ag has 5 or 6 Cl at 2.60–3.11 Å; Hg has 6 Cl at 2.81–3.29 Å.
Volume 26.02 Å³/atom. Energy +3.9 meV/atom.
By those neighbours, no two K share an anion; the Na polyhedra share corners with one another and form chains; the Ca polyhedra share corners and edges with one another and form sheets; the Ag polyhedra share corners and edges with one another and form sheets; no two Hg share an anion. All the bonds between cations and anions together form a three-dimensional network.

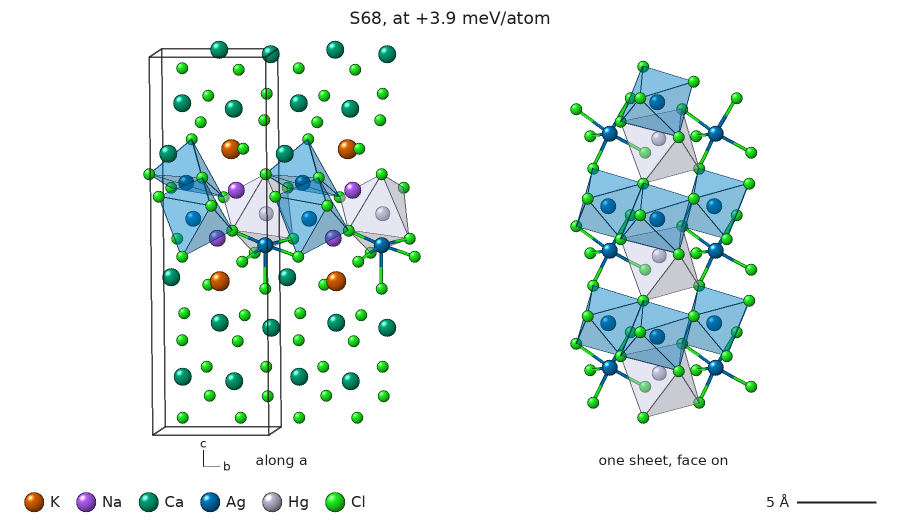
S68, at +3.9 meV/atom, seen along a (left) and as one sheet, face on (right), with its conventional cell outlined. Polyhedra are drawn round Ag and Hg where four to nine neighbours enclose it, and the bonds of K, Na and Ca are left out.

The lowest state's formation energy from the elements is -2.162 eV per atom. It lies at +50.7 meV/atom against the lowest mixture of the competing phases that were tried. At 0 K in this potential, K2Na2Ca10Ag3HgCl28 is unstable against decomposition into AgCl, HgCl, NaCl, KCaCl3 and CaCl2. In this potential, at 100, 200, 300, 450 and 600 K K2Na2Ca10Ag3HgCl28 is unstable, and would split into AgCl, CaCl2, HgCl, KCaCl3 and NaCl; at 750 and 900 K it is unstable, and would split into AgCl, CaCl2, KCaCl3, NaCl, Hg gas and HgCl2 gas.
